# Thermoelectric transport: TlAgAs3AuO9, polymorph S32

The bands are VASP's, in r²SCAN, with a Hubbard U where the polymorph has one.

The nominal charges in TlAgAs3AuO9 are Tl +1, Ag +1, As +5, Au +1 and O -2.

## Thermoelectric transport in TlAgAs3AuO9 (S32)

The values are those of state S32, which stands for the polymorph. The bands, and any rates of scattering, are those of the calculation of the carriers.

### From the bands alone

The Seebeck coefficient S is the mean entropy that a carrier takes with it, over its charge. It depends on how the time between collisions changes with energy, and not on its size, so with few carriers, all of one kind, the bands nearly settle it. Rigid bands are filled to each doping. Two simple models show how much it hangs on the scattering: one time for all carriers, and a rate in proportion to the density of states, as sound waves give. σ/τ is the conductivity for each second of that one time. A mean S is tr(σS)/tr σ, in which each direction counts by its conductivity, so off-diagonal terms can put it outside the three entries shown. The second model's rate can turn the sign of S, which is that model's doing and no prediction. Where heat excites about as many carriers as the doping gives, electrons and holes cancel in S, which then hangs on the gap and on the ratio of their times.

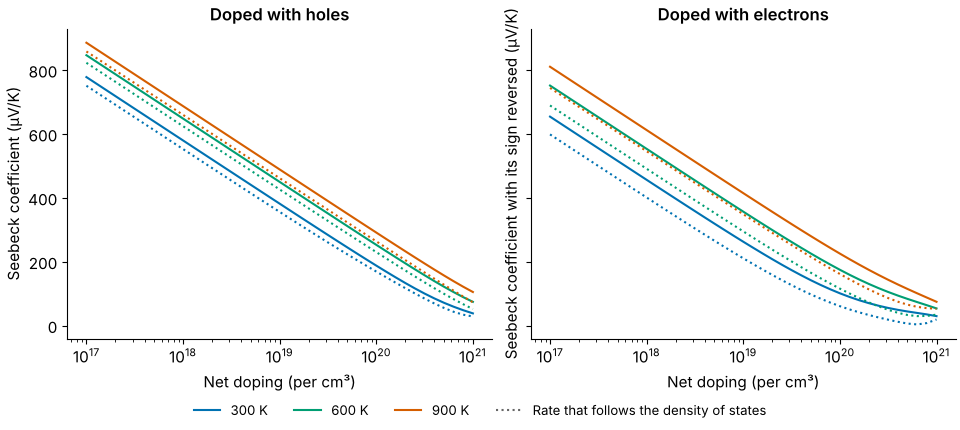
The Seebeck coefficient of TlAgAs3AuO9 (S32) from its bands alone, for grains side by side. Solid lines give every carrier the same time between collisions, and dotted ones a rate of scattering in proportion to the density of states.

With holes, BoltzTraP2's sums give the following, with S in μV/K:

| T (K) | Net doping per cm³ | Fermi level into the band (eV) | S xx | S yy | S zz | Mean S | Mean S in the second model | σ/τ (S/(m s)) |
| --- | --- | --- | --- | --- | --- | --- | --- | --- |
| 300 | 10¹⁷ | −0.173 | +773 | +792 | +786 | +778 | +751 | 2.46×10¹⁵ |
| 300 | 3×10¹⁷ | −0.144 | +678 | +697 | +691 | +683 | +656 | 7.38×10¹⁵ |
| 300 | 10¹⁸ | −0.113 | +575 | +593 | +588 | +580 | +553 | 2.46×10¹⁶ |
| 300 | 3×10¹⁸ | −0.085 | +480 | +499 | +493 | +485 | +458 | 7.38×10¹⁶ |
| 300 | 10¹⁹ | −0.053 | +377 | +396 | +390 | +382 | +356 | 2.46×10¹⁷ |
| 300 | 3×10¹⁹ | −0.022 | +283 | +303 | +296 | +288 | +264 | 7.36×10¹⁷ |
| 300 | 10²⁰ | +0.018 | +181 | +206 | +195 | +188 | +169 | 2.44×10¹⁸ |
| 300 | 3×10²⁰ | +0.073 | +96 | +125 | +110 | +104 | +88 | 7.24×10¹⁸ |
| 300 | 10²¹ | +0.198 | +29 | +52 | +44 | +38 | +28 | 2.19×10¹⁹ |
| 600 | 10¹⁷ | −0.394 | +836 | +873 | +856 | +846 | +823 | 2.36×10¹⁵ |
| 600 | 3×10¹⁷ | −0.337 | +741 | +778 | +761 | +752 | +728 | 7.09×10¹⁵ |
| 600 | 10¹⁸ | −0.274 | +638 | +675 | +657 | +648 | +624 | 2.36×10¹⁶ |
| 600 | 3×10¹⁸ | −0.217 | +543 | +580 | +562 | +553 | +530 | 7.09×10¹⁶ |
| 600 | 10¹⁹ | −0.154 | +439 | +476 | +459 | +450 | +426 | 2.36×10¹⁷ |
| 600 | 3×10¹⁹ | −0.096 | +345 | +382 | +364 | +355 | +332 | 7.08×10¹⁷ |
| 600 | 10²⁰ | −0.026 | +242 | +280 | +261 | +253 | +230 | 2.35×10¹⁸ |
| 600 | 3×10²⁰ | +0.052 | +150 | +187 | +170 | +162 | +139 | 6.90×10¹⁸ |
| 600 | 10²¹ | +0.190 | +65 | +90 | +80 | +74 | +52 | 2.08×10¹⁹ |
| 900 | 10¹⁷ | −0.632 | +874 | +910 | +893 | +886 | +858 | 2.22×10¹⁵ |
| 900 | 3×10¹⁷ | −0.547 | +780 | +816 | +799 | +791 | +763 | 6.66×10¹⁵ |
| 900 | 10¹⁸ | −0.453 | +676 | +712 | +695 | +687 | +660 | 2.22×10¹⁶ |
| 900 | 3×10¹⁸ | −0.368 | +581 | +617 | +600 | +592 | +565 | 6.66×10¹⁶ |
| 900 | 10¹⁹ | −0.274 | +478 | +514 | +496 | +489 | +461 | 2.22×10¹⁷ |
| 900 | 3×10¹⁹ | −0.187 | +383 | +419 | +402 | +394 | +367 | 6.64×10¹⁷ |
| 900 | 10²⁰ | −0.087 | +280 | +315 | +298 | +291 | +264 | 2.20×10¹⁸ |
| 900 | 3×10²⁰ | +0.016 | +188 | +221 | +205 | +199 | +170 | 6.44×10¹⁸ |
| 900 | 10²¹ | +0.173 | +98 | +118 | +108 | +105 | +73 | 1.94×10¹⁹ |

With four different tenths of the k-points left out of the fit, the mean S at 300 K and 10¹⁹ holes per cm³ is +381.7, +381.8, +381.7 and +381.6.

With electrons, BoltzTraP2's sums give the following, with S in μV/K:

| T (K) | Net doping per cm³ | Fermi level into the band (eV) | S xx | S yy | S zz | Mean S | Mean S in the second model | σ/τ (S/(m s)) |
| --- | --- | --- | --- | --- | --- | --- | --- | --- |
| 300 | 10¹⁷ | −0.132 | −656 | −646 | −658 | −654 | −598 | 3.74×10¹⁵ |
| 300 | 3×10¹⁷ | −0.103 | −562 | −552 | −563 | −560 | −504 | 1.12×10¹⁶ |
| 300 | 10¹⁸ | −0.072 | −458 | −448 | −460 | −456 | −401 | 3.73×10¹⁶ |
| 300 | 3×10¹⁸ | −0.042 | −365 | −354 | −366 | −363 | −308 | 1.12×10¹⁷ |
| 300 | 10¹⁹ | −0.008 | −265 | −254 | −266 | −262 | −210 | 3.71×10¹⁷ |
| 300 | 3×10¹⁹ | +0.031 | −180 | −168 | −181 | −177 | −130 | 1.09×10¹⁸ |
| 300 | 10²⁰ | +0.093 | −103 | −90 | −106 | −101 | −61 | 3.46×10¹⁸ |
| 300 | 3×10²⁰ | +0.190 | −54 | −41 | −65 | −57 | −20 | 9.27×10¹⁸ |
| 300 | 10²¹ | +0.352 | −11 | −15 | −41 | −29 | −19 | 2.35×10¹⁹ |
| 600 | 10¹⁷ | −0.322 | −750 | −732 | −764 | −751 | −689 | 3.40×10¹⁵ |
| 600 | 3×10¹⁷ | −0.265 | −655 | −637 | −669 | −657 | −594 | 1.02×10¹⁶ |
| 600 | 10¹⁸ | −0.203 | −552 | −534 | −565 | −553 | −491 | 3.40×10¹⁶ |
| 600 | 3×10¹⁸ | −0.145 | −457 | −439 | −471 | −459 | −397 | 1.02×10¹⁷ |
| 600 | 10¹⁹ | −0.081 | −355 | −337 | −369 | −357 | −295 | 3.38×10¹⁷ |
| 600 | 3×10¹⁹ | −0.017 | −264 | −245 | −279 | −266 | −205 | 1.00×10¹⁸ |
| 600 | 10²⁰ | +0.066 | −170 | −152 | −189 | −175 | −116 | 3.21×10¹⁸ |
| 600 | 3×10²⁰ | +0.171 | −97 | −81 | −126 | −108 | −51 | 8.73×10¹⁸ |
| 600 | 10²¹ | +0.346 | −26 | −32 | −71 | −54 | −34 | 2.27×10¹⁹ |
| 900 | 10¹⁷ | −0.538 | −799 | −783 | −831 | −810 | −744 | 3.07×10¹⁵ |
| 900 | 3×10¹⁷ | −0.453 | −705 | −688 | −736 | −716 | −649 | 9.20×10¹⁵ |
| 900 | 10¹⁸ | −0.359 | −601 | −584 | −633 | −612 | −546 | 3.07×10¹⁶ |
| 900 | 3×10¹⁸ | −0.273 | −507 | −490 | −538 | −518 | −451 | 9.19×10¹⁶ |
| 900 | 10¹⁹ | −0.178 | −403 | −387 | −435 | −415 | −348 | 3.05×10¹⁷ |
| 900 | 3×10¹⁹ | −0.089 | −310 | −294 | −343 | −322 | −256 | 9.07×10¹⁷ |
| 900 | 10²⁰ | +0.020 | −211 | −196 | −247 | −225 | −161 | 2.93×10¹⁸ |
| 900 | 3×10²⁰ | +0.142 | −127 | −116 | −170 | −147 | −89 | 8.09×10¹⁸ |
| 900 | 10²¹ | +0.336 | −43 | −52 | −92 | −74 | −52 | 2.18×10¹⁹ |

With four different tenths of the k-points left out of the fit, the mean S at 300 K and 10¹⁹ electrons per cm³ is −262.4, −262.3, −262.4 and −262.3.

### With calculated scattering

The power factor S²σ needs the time between collisions, which the calculation of the mobility gave state by state. The figure of merit is zT = S²σT/(κₑ + κₗ), where κₑ is the heat that the carriers conduct and κₗ the lattice's. The means are for grains side by side, which is the most that a polycrystal can conduct. In their Seebeck coefficient each direction counts by its conductivity, whereas AMSET's printout, shown with the mobility, has the plain mean. By convention here, the highest power factor is sought only where the Seebeck coefficient is at least 100 μV/K in size, and the highest zT at any doping. L = κₑ/σT is the Lorenz number, which tends to π²k²/3e² in a metal. The lattice's conductivity is the polymorph's mean from its phonons in the learned potential, with that calculation's limits, which grow when it is hot: 6.4 W/(m K) at 300 K, 3.6 W/(m K) at 600 K and 2.7 W/(m K) at 900 K.

With holes at 300 K, the tensors that AMSET returned give:

| Holes per cm³ | σ (S/cm) | S (μV/K) | S²σ (μW/(cm K²)) | κₑ (W/(m K)) | L (10⁻⁸ V²/K²) | zT |
| --- | --- | --- | --- | --- | --- | --- |
| 3×10¹⁷ | 0.389 | +638 | 0.158 | 1.65×10⁻⁴ | 1.42 | 7.4×10⁻⁴ |
| 10¹⁸ | 1.24 | +537 | 0.358 | 5.38×10⁻⁴ | 1.44 | 0.0017 |
| 3×10¹⁸ | 3.52 | +447 | 0.702 | 0.00157 | 1.48 | 0.0033 |
| 10¹⁹ | 11.0 | +347 | 1.32 | 0.00505 | 1.54 | 0.0062 |
| 3×10¹⁹ | 30.7 | +258 | 2.04 | 0.0148 | 1.61 | 0.0096 |
| 10²⁰ | 91.5 | +168 | 2.59 | 0.0480 | 1.75 | 0.012 |
| 3×10²⁰ | 246 | +100 | 2.45 | 0.139 | 1.88 | 0.011 |
| 10²¹ | 691 | +42 | 1.23 | 0.434 | 2.09 | 0.0054 |

The power factor peaks, between those rows, at 2.64 μW/(cm K²), with 1.5×10²⁰ holes per cm³ and S = +141 μV/K. The coarser mesh gives 2.73. The figure of merit peaks, between those rows, at 0.0122, with 1.4×10²⁰ holes per cm³ and S = +145 μV/K. The coarser mesh gives 0.0127. The best row has zT = 2.59×10⁻⁴ W/(m K²) × 300 K / (0.0480 + 6.39) W/(m K) = 0.012.

With holes at 600 K, the tensors that AMSET returned give:

| Holes per cm³ | σ (S/cm) | S (μV/K) | S²σ (μW/(cm K²)) | κₑ (W/(m K)) | L (10⁻⁸ V²/K²) | zT |
| --- | --- | --- | --- | --- | --- | --- |
| 3×10¹⁷ | 0.152 | +736 | 0.0821 | 1.40×10⁻⁴ | 1.54 | 0.0014 |
| 10¹⁸ | 0.499 | +633 | 0.200 | 4.61×10⁻⁴ | 1.54 | 0.0033 |
| 3×10¹⁸ | 1.47 | +540 | 0.430 | 0.00136 | 1.54 | 0.0072 |
| 10¹⁹ | 4.78 | +439 | 0.920 | 0.00443 | 1.55 | 0.015 |
| 3×10¹⁹ | 13.9 | +347 | 1.67 | 0.0130 | 1.56 | 0.028 |
| 10²⁰ | 44.3 | +247 | 2.71 | 0.0426 | 1.60 | 0.045 |
| 3×10²⁰ | 125 | +161 | 3.25 | 0.125 | 1.67 | 0.052 |
| 10²¹ | 364 | +76 | 2.10 | 0.398 | 1.82 | 0.032 |

The power factor peaks, between those rows, at 3.25 μW/(cm K²), with 3.0×10²⁰ holes per cm³ and S = +162 μV/K. The coarser mesh gives 3.27. The figure of merit peaks, between those rows, at 0.0526, with 2.8×10²⁰ holes per cm³ and S = +167 μV/K. The coarser mesh gives 0.0529. The best row has zT = 3.25×10⁻⁴ W/(m K²) × 600 K / (0.125 + 3.59) W/(m K) = 0.052.

With holes at 900 K, the tensors that AMSET returned give:

| Holes per cm³ | σ (S/cm) | S (μV/K) | S²σ (μW/(cm K²)) | κₑ (W/(m K)) | L (10⁻⁸ V²/K²) | zT |
| --- | --- | --- | --- | --- | --- | --- |
| 3×10¹⁷ | 0.0906 | +784 | 0.0556 | 1.14×10⁻⁴ | 1.40 | 0.0019 |
| 10¹⁸ | 0.300 | +680 | 0.139 | 3.77×10⁻⁴ | 1.39 | 0.0047 |
| 3×10¹⁸ | 0.892 | +587 | 0.307 | 0.00112 | 1.39 | 0.010 |
| 10¹⁹ | 2.93 | +484 | 0.686 | 0.00367 | 1.39 | 0.023 |
| 3×10¹⁹ | 8.61 | +391 | 1.31 | 0.0108 | 1.40 | 0.044 |
| 10²⁰ | 27.8 | +289 | 2.32 | 0.0354 | 1.42 | 0.077 |
| 3×10²⁰ | 79.4 | +198 | 3.11 | 0.104 | 1.46 | 0.10 |
| 10²¹ | 232 | +103 | 2.46 | 0.332 | 1.59 | 0.074 |

The power factor peaks, between those rows, at 3.15 μW/(cm K²), with 3.9×10²⁰ holes per cm³ and S = +177 μV/K. The coarser mesh gives 3.18. The figure of merit peaks, between those rows, at 0.101, with 3.6×10²⁰ holes per cm³ and S = +183 μV/K. The coarser mesh gives 0.102. The best row has zT = 3.11×10⁻⁴ W/(m K²) × 900 K / (0.104 + 2.67) W/(m K) = 0.10.

With electrons at 300 K, the tensors that AMSET returned give:

| Electrons per cm³ | σ (S/cm) | S (μV/K) | S²σ (μW/(cm K²)) | κₑ (W/(m K)) | L (10⁻⁸ V²/K²) | zT |
| --- | --- | --- | --- | --- | --- | --- |
| 3×10¹⁷ | 0.763 | −512 | 0.200 | 3.58×10⁻⁴ | 1.56 | 9.4×10⁻⁴ |
| 10¹⁸ | 2.42 | −413 | 0.412 | 0.00116 | 1.60 | 0.0019 |
| 3×10¹⁸ | 6.76 | −324 | 0.711 | 0.00335 | 1.65 | 0.0033 |
| 10¹⁹ | 20.2 | −232 | 1.09 | 0.0106 | 1.75 | 0.0051 |
| 3×10¹⁹ | 52.7 | −159 | 1.33 | 0.0296 | 1.87 | 0.0062 |
| 10²⁰ | 149 | −94 | 1.32 | 0.0877 | 1.96 | 0.0061 |
| 3×10²⁰ | 359 | −50 | 0.905 | 0.219 | 2.03 | 0.0041 |

The power factor peaks, between those rows, at 1.38 μW/(cm K²), with 5.7×10¹⁹ electrons per cm³ and S = −123 μV/K. The coarser mesh gives 1.39. The figure of merit peaks, between those rows, at 0.00642, with 5.3×10¹⁹ electrons per cm³ and S = −126 μV/K. The coarser mesh gives 0.00649. The best row has zT = 1.33×10⁻⁴ W/(m K²) × 300 K / (0.0296 + 6.39) W/(m K) = 0.0062.

With electrons at 600 K, the tensors that AMSET returned give:

| Electrons per cm³ | σ (S/cm) | S (μV/K) | S²σ (μW/(cm K²)) | κₑ (W/(m K)) | L (10⁻⁸ V²/K²) | zT |
| --- | --- | --- | --- | --- | --- | --- |
| 3×10¹⁷ | 0.266 | −632 | 0.106 | 2.78×10⁻⁴ | 1.74 | 0.0018 |
| 10¹⁸ | 0.874 | −530 | 0.245 | 9.14×10⁻⁴ | 1.74 | 0.0041 |
| 3×10¹⁸ | 2.57 | −437 | 0.491 | 0.00269 | 1.75 | 0.0082 |
| 10¹⁹ | 8.24 | −338 | 0.942 | 0.00871 | 1.76 | 0.016 |
| 3×10¹⁹ | 23.3 | −251 | 1.47 | 0.0251 | 1.79 | 0.024 |
| 10²⁰ | 69.7 | −164 | 1.87 | 0.0773 | 1.85 | 0.031 |
| 3×10²⁰ | 172 | −99 | 1.68 | 0.205 | 1.98 | 0.027 |

The power factor peaks, between those rows, at 1.89 μW/(cm K²), with 1.3×10²⁰ electrons per cm³ and S = −149 μV/K. The coarser mesh gives 1.91. The figure of merit peaks, between those rows, at 0.0307, with 1.2×10²⁰ electrons per cm³ and S = −152 μV/K. The coarser mesh gives 0.0310. The best row has zT = 1.87×10⁻⁴ W/(m K²) × 600 K / (0.0773 + 3.59) W/(m K) = 0.031.

With electrons at 900 K, the tensors that AMSET returned give:

| Electrons per cm³ | σ (S/cm) | S (μV/K) | S²σ (μW/(cm K²)) | κₑ (W/(m K)) | L (10⁻⁸ V²/K²) | zT |
| --- | --- | --- | --- | --- | --- | --- |
| 3×10¹⁷ | 0.146 | −699 | 0.0714 | 2.26×10⁻⁴ | 1.72 | 0.0024 |
| 10¹⁸ | 0.483 | −596 | 0.172 | 7.49×10⁻⁴ | 1.72 | 0.0058 |
| 3×10¹⁸ | 1.44 | −503 | 0.363 | 0.00222 | 1.72 | 0.012 |
| 10¹⁹ | 4.69 | −401 | 0.754 | 0.00728 | 1.73 | 0.025 |
| 3×10¹⁹ | 13.6 | −311 | 1.31 | 0.0213 | 1.74 | 0.044 |
| 10²⁰ | 41.7 | −217 | 1.96 | 0.0675 | 1.80 | 0.064 |
| 3×10²⁰ | 108 | −143 | 2.19 | 0.185 | 1.91 | 0.069 |
| 10²¹ | 271 | −86 | 1.99 | 0.508 | 2.08 | 0.056 |

The power factor peaks, between those rows, at 2.20 μW/(cm K²), with 3.4×10²⁰ electrons per cm³ and S = −136 μV/K. The coarser mesh gives 2.24. The figure of merit peaks, between those rows, at 0.0694, with 2.3×10²⁰ electrons per cm³ and S = −160 μV/K. The coarser mesh gives 0.0705. The best row has zT = 2.19×10⁻⁴ W/(m K²) × 900 K / (0.185 + 2.67) W/(m K) = 0.069.

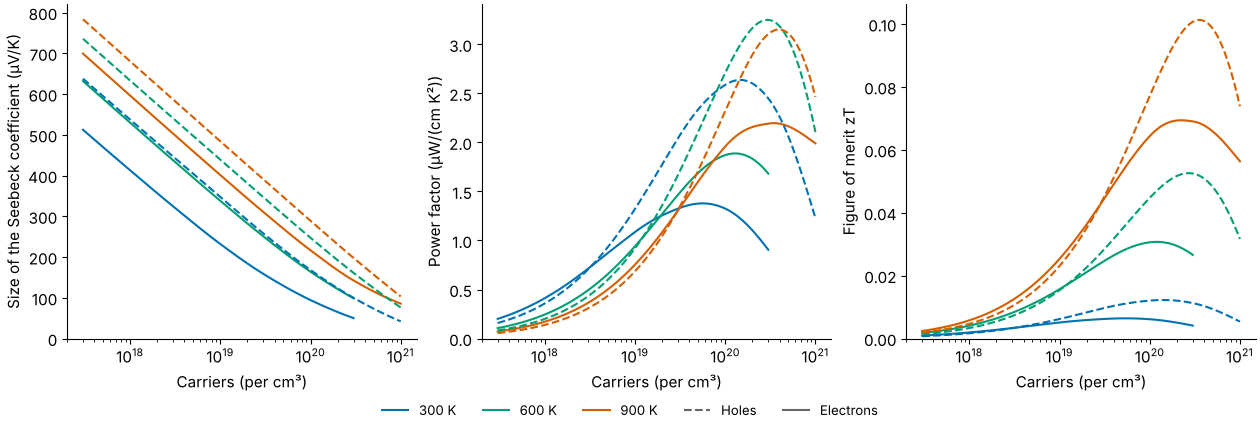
The Seebeck coefficient, power factor and figure of merit of TlAgAs3AuO9 (S32) against doping, for grains side by side, with calculated scattering rates. Each curve ends at 10²¹ per cm³, or sooner where the Fermi level lies too deep in the band for these sums. The free path is too short for the Boltzmann equation for holes at 900 K.

### Limits

The error bar on a Seebeck coefficient from the bands alone is its largest change when a tenth of the k-points is left out of the fit. An error bar on a value with calculated scattering is its change on a coarser mesh. That covers the sampling alone, and not the functional or the model. The holes' coupling to polar phonons is α = 2.4, and AMSET's rates are only of the first order in it, so their mobility from the Boltzmann equation is rough. The electrons' coupling to polar phonons is α = 2.0, and AMSET's rates are only of the first order in it, so their mobility from the Boltzmann equation is rough. At 900 K the holes' free path is no more than an atomic spacing, so the Boltzmann equation fails there, with all that rests on it. Spin–orbit coupling is left out of S32, though heavy elements make up much of a band edge in the run that relaxed the cell, so that side's mass is uncertain. The error bar on zT also has that of the lattice's conductivity, 48% at 300 K and taken as the same share when hot, added in quadrature. A power factor is only as good as the mobility, whose limits it shares, and so is zT. The bands are taken as rigid, and as they are at 0 K. Whether the crystal can be doped so far, or survives these temperatures, isn't decided here.
